# Thermoelectric transport: Co3Mo5F26, polymorph F1

The bands are VASP's, in r²SCAN, with a Hubbard U where the polymorph has one.

The nominal charges in Co3Mo5F26 are Co +2, Mo +4 and F -1.

## Thermoelectric transport in Co3Mo5F26 (F1)

The values are those of state F1-1, which stands for the polymorph. The bands, and any rates of scattering, are those of the calculation of the carriers.

### From the bands alone

The Seebeck coefficient S is the mean entropy that a carrier takes with it, over its charge. It depends on how the time between collisions changes with energy, and not on its size, so with few carriers, all of one kind, the bands nearly settle it. Rigid bands are filled to each doping. Two simple models show how much it hangs on the scattering: one time for all carriers, and a rate in proportion to the density of states, as sound waves give. σ/τ is the conductivity for each second of that one time. A mean S is tr(σS)/tr σ, in which each direction counts by its conductivity, so off-diagonal terms can put it outside the three entries shown. The second model's rate can turn the sign of S, which is that model's doing and no prediction. Where heat excites about as many carriers as the doping gives, electrons and holes cancel in S, which then hangs on the gap and on the ratio of their times.

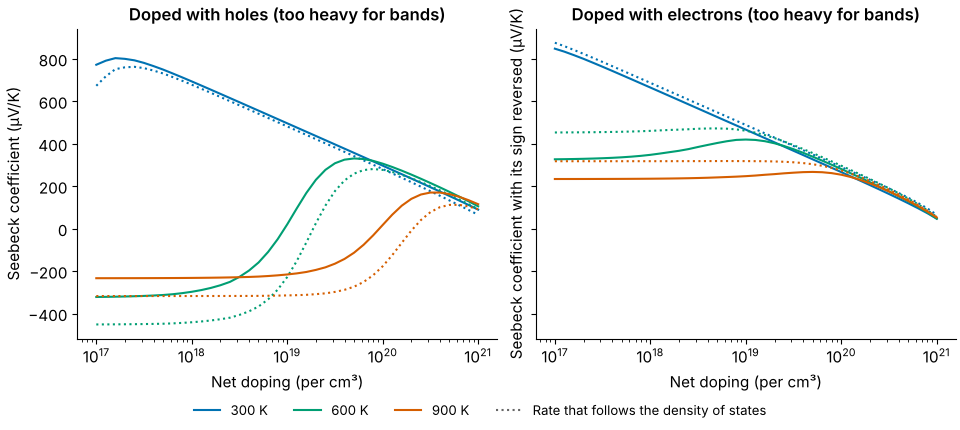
The Seebeck coefficient of Co3Mo5F26 (F1) from its bands alone, for grains side by side. Solid lines give every carrier the same time between collisions, and dotted ones a rate of scattering in proportion to the density of states. Where the carriers are too heavy for bands, the values are only formal.

With holes, which are too heavy for band transport, so that these are formal values, BoltzTraP2's sums give the following, with S in μV/K:

| T (K) | Net doping per cm³ | Fermi level into the band (eV) | S xx | S yy | S zz | Mean S | Mean S in the second model | σ/τ (S/(m s)) |
| --- | --- | --- | --- | --- | --- | --- | --- | --- |
| 300 | 10¹⁷ | −0.231 | +888 | −1171 | +868 | +772 | +673 | 1.37×10¹⁴ |
| 300 | 3×10¹⁷ | −0.203 | +798 | −1069 | +777 | +783 | +757 | 3.84×10¹⁴ |
| 300 | 10¹⁸ | −0.172 | +695 | −197 | +674 | +693 | +678 | 1.27×10¹⁵ |
| 300 | 3×10¹⁸ | −0.143 | +600 | +426 | +580 | +600 | +585 | 3.80×10¹⁵ |
| 300 | 10¹⁹ | −0.112 | +496 | +453 | +476 | +496 | +481 | 1.27×10¹⁶ |
| 300 | 3×10¹⁹ | −0.083 | +401 | +369 | +382 | +401 | +386 | 3.78×10¹⁶ |
| 300 | 10²⁰ | −0.051 | +297 | +268 | +278 | +297 | +281 | 1.24×10¹⁷ |
| 300 | 3×10²⁰ | −0.019 | +200 | +177 | +185 | +200 | +181 | 3.56×10¹⁷ |
| 300 | 10²¹ | +0.026 | +90 | +92 | +81 | +90 | +65 | 9.82×10¹⁷ |
| 600 | 10¹⁷ | −0.292 | +501 | −541 | +500 | −322 | −451 | 2.05×10¹⁶ |
| 600 | 3×10¹⁷ | −0.291 | +502 | −542 | +501 | −317 | −450 | 2.03×10¹⁶ |
| 600 | 10¹⁸ | −0.288 | +504 | −548 | +503 | −297 | −441 | 1.95×10¹⁶ |
| 600 | 3×10¹⁸ | −0.278 | +506 | −564 | +506 | −233 | −410 | 1.78×10¹⁶ |
| 600 | 10¹⁹ | −0.248 | +486 | −609 | +486 | +20 | −228 | 1.64×10¹⁶ |
| 600 | 3×10¹⁹ | −0.200 | +418 | −661 | +419 | +303 | +164 | 2.63×10¹⁶ |
| 600 | 10²⁰ | −0.138 | +317 | −495 | +319 | +306 | +277 | 7.60×10¹⁶ |
| 600 | 3×10²⁰ | −0.077 | +220 | +196 | +223 | +220 | +205 | 2.15×10¹⁷ |
| 600 | 10²¹ | −0.001 | +103 | +517 | +115 | +105 | +92 | 5.93×10¹⁷ |
| 900 | 10¹⁷ | −0.304 | +355 | −361 | +335 | −233 | −317 | 1.27×10¹⁷ |
| 900 | 3×10¹⁷ | −0.304 | +355 | −361 | +336 | −233 | −317 | 1.27×10¹⁷ |
| 900 | 10¹⁸ | −0.304 | +355 | −362 | +337 | −232 | −317 | 1.26×10¹⁷ |
| 900 | 3×10¹⁸ | −0.302 | +355 | −363 | +339 | −229 | −317 | 1.24×10¹⁷ |
| 900 | 10¹⁹ | −0.295 | +354 | −370 | +347 | −216 | −314 | 1.18×10¹⁷ |
| 900 | 3×10¹⁹ | −0.276 | +347 | −388 | +359 | −169 | −300 | 1.05×10¹⁷ |
| 900 | 10²⁰ | −0.223 | +307 | −424 | +345 | +17 | −177 | 9.67×10¹⁶ |
| 900 | 3×10²⁰ | −0.143 | +225 | −346 | +277 | +169 | +70 | 1.64×10¹⁷ |
| 900 | 10²¹ | −0.035 | +111 | +205 | +185 | +115 | +91 | 4.17×10¹⁷ |

With four different tenths of the k-points left out of the fit, the mean S at 300 K and 10¹⁹ holes per cm³ is +495.9, +496.1, +496.1 and +496.1.

With electrons, which are too heavy for band transport, so that these are formal values, BoltzTraP2's sums give the following, with S in μV/K:

| T (K) | Net doping per cm³ | Fermi level into the band (eV) | S xx | S yy | S zz | Mean S | Mean S in the second model | σ/τ (S/(m s)) |
| --- | --- | --- | --- | --- | --- | --- | --- | --- |
| 300 | 10¹⁷ | −0.212 | −423 | −864 | −300 | −848 | −876 | 3.98×10¹⁴ |
| 300 | 3×10¹⁷ | −0.184 | −648 | −771 | −642 | −767 | −789 | 1.17×10¹⁵ |
| 300 | 10¹⁸ | −0.153 | −588 | −667 | −604 | −665 | −687 | 3.88×10¹⁵ |
| 300 | 3×10¹⁸ | −0.125 | −498 | −572 | −515 | −570 | −592 | 1.16×10¹⁶ |
| 300 | 10¹⁹ | −0.093 | −394 | −468 | −412 | −466 | −488 | 3.87×10¹⁶ |
| 300 | 3×10¹⁹ | −0.064 | −298 | −373 | −317 | −371 | −394 | 1.16×10¹⁷ |
| 300 | 10²⁰ | −0.030 | −191 | −268 | −212 | −266 | −290 | 3.83×10¹⁷ |
| 300 | 3×10²⁰ | +0.006 | −87 | −170 | −114 | −168 | −194 | 1.12×10¹⁸ |
| 300 | 10²¹ | +0.074 | +26 | −48 | −23 | −47 | −65 | 3.29×10¹⁸ |
| 600 | 10¹⁷ | −0.252 | +500 | −539 | +499 | −327 | −453 | 2.08×10¹⁶ |
| 600 | 3×10¹⁷ | −0.251 | +499 | −537 | +497 | −331 | −455 | 2.10×10¹⁶ |
| 600 | 10¹⁸ | −0.247 | +495 | −532 | +493 | −348 | −461 | 2.20×10¹⁶ |
| 600 | 3×10¹⁸ | −0.237 | +476 | −515 | +472 | −382 | −470 | 2.52×10¹⁶ |
| 600 | 10¹⁹ | −0.207 | +341 | −467 | +328 | −420 | −461 | 4.09×10¹⁶ |
| 600 | 3×10¹⁹ | −0.159 | −37 | −386 | −89 | −378 | −397 | 9.97×10¹⁶ |
| 600 | 10²⁰ | −0.095 | −190 | −282 | −276 | −281 | −296 | 3.18×10¹⁷ |
| 600 | 3×10²⁰ | −0.029 | −123 | −181 | −232 | −181 | −195 | 9.16×10¹⁷ |
| 600 | 10²¹ | +0.074 | −10 | −47 | −223 | −47 | −55 | 2.45×10¹⁸ |
| 900 | 10¹⁷ | −0.240 | +355 | −360 | +335 | −234 | −318 | 1.27×10¹⁷ |
| 900 | 3×10¹⁷ | −0.240 | +355 | −360 | +335 | −234 | −318 | 1.27×10¹⁷ |
| 900 | 10¹⁸ | −0.239 | +355 | −360 | +334 | −235 | −318 | 1.28×10¹⁷ |
| 900 | 3×10¹⁸ | −0.237 | +355 | −358 | +331 | −238 | −318 | 1.30×10¹⁷ |
| 900 | 10¹⁹ | −0.231 | +353 | −351 | +319 | −247 | −318 | 1.38×10¹⁷ |
| 900 | 3×10¹⁹ | −0.212 | +342 | −331 | +271 | −263 | −313 | 1.65×10¹⁷ |
| 900 | 10²⁰ | −0.157 | +236 | −273 | +25 | −254 | −274 | 2.97×10¹⁷ |
| 900 | 3×10²⁰ | −0.071 | 0 | −183 | −286 | −180 | −188 | 7.39×10¹⁷ |
| 900 | 10²¹ | +0.065 | −29 | −53 | −312 | −53 | −55 | 1.85×10¹⁸ |

With four different tenths of the k-points left out of the fit, the mean S at 300 K and 10¹⁹ electrons per cm³ is −466.7, −466.4, −466.7 and −466.7.

### Limits

The error bar on a Seebeck coefficient from the bands alone is its largest change when a tenth of the k-points is left out of the fit. That covers the sampling alone, and not the functional or the model. Spin–orbit coupling is left out of F1-1, though heavy elements make up much of a band edge in the run that relaxed the cell, so that side's mass is uncertain. U − J is 2.5 eV on Co d, as fixed by matching HSE06's moment in this compound; 1.3 eV on Mo d, as fixed by matching half of HSE06's gap in this compound. The moments were started opposed, as in the lowest of the calculated orders that fit this cell, and the cell ended with 1.0 μB. That state is kept at every temperature. That parts the two spins' edges by 355 meV for holes and 786 meV for electrons. Once heat disorders the moments both spins would count alike, which can double a band's effective density of states and add up to (k/e) ln 2 to the size of its Seebeck coefficient. Any open shell's filling is the one in which the run settled, and wasn't compared with others. A later run changed this polymorph's carrier masses. These Seebeck coefficients rest on the first bands, so they're less sure than their bars. No power factor is given. Moments that heat has disordered would scatter the carriers and change their bands, which this calculation leaves out. The holes are so heavy that they may hop, and the Seebeck coefficient of a band then doesn't apply. The electrons are so heavy that they may hop, and the Seebeck coefficient of a band then doesn't apply. The bands are taken as rigid, and as they are at 0 K. Whether the crystal can be doped so far, or survives these temperatures, isn't decided here.

Further known sources of error: the choice of spin order or orbital filling.
